# The orderings of Yb5Tl3F24 on framework F2

The nominal charges in Yb5Tl3F24 are Yb +3, Tl +3 and F -1. This lists ways in which its elements can be arranged on one framework, each relaxed, atoms and cell together. These energies come from a learned interatomic potential, not from DFT, and are for static structures at zero pressure.

Framework F2 was taken from state S914. In its cell of 64 atoms, Yb and Tl share sites, which gives 8008 arrangements. With the shared sites taken as alike it has space group Pbca, and 8 symmetry operations map the cell on itself. Symmetry leaves 1050 distinct ones, and all were relaxed.

The mean cell, in Å and degrees: a 7.600, b 10.062, c 10.703, α 90.0, β 90.0, γ 90.0
Its other atoms, in fractional coordinates:
F 0.432 0.873 0.442
F 0.376 0.625 0.837
F 0.569 0.372 0.558
F 0.625 0.124 0.163
F 0.585 0.651 0.335
F 0.569 0.829 0.913
F 0.430 0.329 0.087
F 0.416 0.151 0.666
F 0.068 0.373 0.443
F 0.125 0.125 0.837
F 0.875 0.624 0.162
F 0.931 0.872 0.558
F 0.933 0.127 0.057
F 0.877 0.375 0.663
F 0.124 0.876 0.337
F 0.068 0.628 0.942
F 0.623 0.876 0.662
F 0.567 0.627 0.057
F 0.432 0.128 0.943
F 0.376 0.376 0.338
F 0.071 0.830 0.087
F 0.085 0.651 0.665
F 0.931 0.329 0.913
F 0.915 0.152 0.335
F 0.257 0.105 0.391
F 0.244 0.396 0.892
F 0.757 0.895 0.107
F 0.743 0.604 0.609
F 0.758 0.105 0.609
F 0.743 0.395 0.109
F 0.256 0.896 0.891
F 0.243 0.606 0.391
F 0.570 0.170 0.414
F 0.585 0.348 0.835
F 0.415 0.848 0.165
F 0.431 0.671 0.586
F 0.771 0.577 0.845
F 0.729 0.923 0.343
F 0.271 0.423 0.656
F 0.230 0.077 0.156
F 0.929 0.670 0.413
F 0.915 0.847 0.833
F 0.085 0.348 0.166
F 0.071 0.171 0.587
F 0.729 0.077 0.845
F 0.771 0.423 0.344
F 0.270 0.577 0.156
F 0.229 0.923 0.655
The shared sites:
1 0.540 0.487 0.216
2 0.460 0.987 0.784
3 0.540 0.513 0.716
4 0.459 0.013 0.284
5 0.040 0.513 0.284
6 0.960 0.014 0.716
7 0.040 0.487 0.784
8 0.959 0.987 0.216
9 0.184 0.234 0.011
10 0.317 0.266 0.511
11 0.683 0.766 0.490
12 0.816 0.733 0.989
13 0.316 0.734 0.010
14 0.183 0.767 0.511
15 0.817 0.266 0.489
16 0.684 0.234 0.989

Each line gives the elements on the shared sites in that order, the space group before relaxing if it isn't P1, the number of arrangements that symmetry makes the same as this one, the relaxed volume in Å³/atom, and the energy in meV per atom above the lowest state of Yb5Tl3F24 that the search found. These are the 100 lowest of the 1050, in no order.

Yb Tl Tl Tl Yb Tl Tl Yb Yb Yb Yb Yb Yb Yb Yb Tl, ×8, 12.82, +27.0
Tl Tl Tl Tl Yb Yb Yb Yb Tl Yb Yb Tl Yb Yb Yb Yb, P21, ×4, 12.81, +27.4
Tl Tl Yb Tl Tl Yb Tl Yb Yb Yb Yb Yb Yb Yb Tl Yb, ×8, 12.82, +25.6
Yb Tl Tl Yb Tl Tl Yb Tl Tl Yb Yb Yb Yb Yb Yb Yb, ×8, 12.81, +26.3
Tl Tl Tl Tl Yb Tl Yb Yb Yb Yb Yb Tl Yb Yb Yb Yb, ×8, 12.82, +25.7
Yb Tl Tl Tl Tl Yb Yb Yb Tl Yb Yb Yb Yb Tl Yb Yb, ×8, 12.80, +28.3
Yb Tl Yb Tl Tl Yb Tl Yb Yb Yb Tl Yb Yb Yb Yb Tl, Pc, ×4, 12.80, +27.9
Tl Yb Tl Tl Tl Tl Yb Yb Yb Yb Yb Yb Yb Yb Tl Yb, ×8, 12.82, +26.2
Yb Tl Tl Tl Tl Tl Yb Tl Yb Yb Yb Yb Yb Yb Yb Yb, Pc, ×4, 12.83, +23.2
Tl Tl Tl Yb Yb Yb Tl Tl Yb Yb Tl Yb Yb Yb Yb Yb, ×8, 12.81, +26.2
Tl Tl Tl Yb Yb Yb Tl Tl Tl Yb Yb Yb Yb Yb Yb Yb, ×8, 12.81, +26.1
Tl Yb Tl Tl Tl Yb Tl Yb Yb Yb Yb Yb Yb Yb Tl Yb, ×8, 12.82, +26.9
Tl Tl Tl Tl Yb Tl Yb Tl Yb Yb Yb Yb Yb Yb Yb Yb, Pc, ×4, 12.83, +23.2
Yb Tl Tl Yb Tl Tl Tl Tl Yb Yb Yb Yb Yb Yb Yb Yb, P-1, ×4, 12.83, +23.2
Tl Tl Yb Tl Yb Yb Tl Yb Yb Yb Yb Yb Tl Yb Tl Yb, ×8, 12.80, +28.6
Tl Tl Tl Tl Yb Yb Tl Yb Yb Yb Yb Tl Yb Yb Yb Yb, ×8, 12.82, +25.7
Yb Tl Tl Yb Tl Yb Tl Tl Tl Yb Yb Yb Yb Yb Yb Yb, ×8, 12.81, +26.6
Tl Yb Yb Tl Yb Tl Tl Yb Tl Yb Yb Yb Yb Yb Tl Yb, P-1, ×4, 12.79, +28.7
Tl Tl Yb Tl Tl Tl Yb Yb Yb Yb Yb Yb Yb Yb Tl Yb, ×8, 12.82, +26.6
Yb Tl Tl Yb Tl Yb Tl Tl Yb Yb Tl Yb Yb Yb Yb Yb, ×8, 12.81, +25.9
Tl Tl Tl Yb Yb Tl Yb Tl Tl Yb Yb Yb Yb Yb Yb Yb, ×8, 12.81, +25.9
Tl Tl Tl Tl Yb Yb Yb Yb Tl Yb Yb Yb Yb Tl Yb Yb, Pc, ×4, 12.81, +27.4
Yb Tl Tl Tl Tl Yb Tl Tl Yb Yb Yb Yb Yb Yb Yb Yb, P21, ×4, 12.82, +23.1
Tl Yb Tl Yb Tl Tl Tl Yb Yb Yb Yb Yb Yb Yb Tl Yb, ×8, 12.81, +27.4
Yb Tl Tl Tl Yb Tl Yb Tl Tl Yb Yb Yb Yb Yb Yb Yb, ×8, 12.82, +26.7
Yb Tl Yb Tl Tl Yb Tl Yb Yb Yb Tl Tl Yb Yb Yb Yb, P21, ×4, 12.80, +28.0
Yb Tl Tl Tl Yb Yb Tl Yb Tl Yb Yb Tl Yb Yb Yb Yb, ×8, 12.81, +28.6
Yb Tl Tl Tl Yb Tl Tl Yb Yb Yb Yb Tl Yb Yb Yb Yb, ×8, 12.82, +26.6
Tl Tl Yb Yb Yb Yb Tl Tl Yb Yb Yb Yb Yb Tl Tl Yb, P21, ×4, 12.81, +27.8
Tl Yb Tl Yb Yb Tl Yb Tl Yb Yb Yb Yb Yb Tl Tl Yb, ×8, 12.80, +28.5
Yb Tl Tl Tl Yb Tl Tl Tl Yb Yb Yb Yb Yb Yb Yb Yb, P21, ×4, 12.82, +23.9
Yb Tl Yb Tl Tl Yb Tl Yb Yb Tl Yb Yb Yb Yb Yb Tl, ×8, 12.80, +28.5
Yb Tl Tl Tl Yb Yb Tl Tl Yb Yb Tl Yb Yb Yb Yb Yb, ×8, 12.81, +26.8
Yb Tl Tl Tl Yb Tl Yb Yb Tl Yb Yb Tl Yb Yb Yb Yb, ×8, 12.81, +28.5
Yb Yb Yb Tl Tl Tl Tl Yb Yb Yb Yb Yb Tl Yb Tl Yb, ×8, 12.80, +28.6
Yb Tl Tl Tl Yb Yb Tl Tl Tl Yb Yb Yb Yb Yb Yb Yb, ×8, 12.81, +26.8
Tl Tl Yb Tl Yb Yb Tl Yb Yb Yb Tl Tl Yb Yb Yb Yb, ×8, 12.80, +28.4
Yb Tl Tl Yb Yb Tl Tl Tl Tl Yb Yb Yb Yb Yb Yb Yb, ×8, 12.81, +27.2
Tl Yb Tl Tl Yb Tl Tl Yb Yb Yb Yb Yb Yb Yb Tl Yb, ×8, 12.81, +26.3
Tl Yb Yb Tl Tl Tl Tl Yb Yb Yb Yb Yb Yb Yb Tl Yb, ×8, 12.81, +26.3
Yb Tl Tl Yb Yb Tl Tl Tl Yb Yb Yb Tl Yb Yb Yb Yb, ×8, 12.81, +27.3
Tl Yb Tl Tl Yb Tl Yb Tl Yb Yb Yb Yb Yb Yb Tl Yb, ×8, 12.82, +26.3
Yb Yb Tl Yb Tl Tl Tl Tl Yb Yb Yb Yb Yb Yb Tl Yb, ×8, 12.81, +26.9
Tl Tl Yb Tl Yb Yb Tl Tl Yb Yb Yb Yb Yb Yb Tl Yb, ×8, 12.82, +25.6
Yb Tl Tl Tl Tl Yb Yb Yb Yb Yb Yb Tl Yb Yb Yb Tl, ×8, 12.80, +28.0
Tl Yb Tl Tl Yb Yb Yb Tl Tl Yb Yb Yb Yb Yb Tl Yb, ×8, 12.82, +28.6
Tl Tl Tl Yb Tl Yb Tl Yb Tl Yb Yb Yb Yb Yb Yb Yb, ×8, 12.81, +27.1
Yb Tl Tl Yb Tl Yb Tl Tl Yb Yb Yb Yb Yb Yb Yb Tl, ×8, 12.81, +26.1
Tl Yb Yb Yb Yb Tl Tl Tl Yb Yb Yb Yb Tl Yb Tl Yb, ×8, 12.80, +28.6
Tl Yb Tl Tl Yb Tl Yb Yb Yb Yb Yb Yb Yb Tl Tl Yb, ×8, 12.81, +28.3
Tl Tl Tl Yb Tl Yb Tl Yb Yb Yb Tl Yb Yb Yb Yb Yb, ×8, 12.81, +27.1
Yb Yb Tl Tl Tl Yb Tl Tl Yb Yb Yb Yb Yb Yb Tl Yb, ×8, 12.82, +27.1
Tl Tl Yb Yb Yb Yb Tl Tl Yb Tl Yb Yb Yb Yb Yb Tl, ×8, 12.81, +28.5
Tl Tl Yb Tl Yb Yb Tl Yb Yb Yb Yb Yb Yb Tl Tl Yb, ×8, 12.81, +27.7
Yb Yb Yb Yb Tl Tl Tl Tl Yb Yb Yb Yb Tl Yb Tl Yb, ×8, 12.80, +28.7
Yb Yb Yb Tl Tl Tl Tl Yb Yb Yb Yb Yb Yb Yb Tl Tl, ×8, 12.79, +28.4
Tl Tl Yb Tl Yb Tl Yb Tl Yb Yb Yb Yb Yb Yb Tl Yb, ×8, 12.81, +26.9
Yb Tl Yb Yb Tl Yb Tl Tl Yb Tl Yb Yb Yb Yb Yb Tl, ×8, 12.82, +27.9
Tl Yb Tl Tl Yb Yb Tl Tl Yb Yb Yb Yb Yb Yb Tl Yb, ×8, 12.82, +26.8
Tl Tl Tl Tl Tl Tl Yb Yb Yb Yb Yb Yb Yb Yb Yb Yb, P21, ×4, 12.83, +23.1
Tl Yb Tl Yb Yb Tl Tl Tl Yb Yb Yb Yb Yb Yb Tl Yb, ×8, 12.81, +26.5
Yb Yb Tl Tl Tl Tl Yb Tl Yb Yb Yb Yb Yb Yb Tl Yb, ×8, 12.81, +26.6
Tl Yb Yb Yb Tl Tl Tl Tl Yb Yb Yb Yb Yb Yb Tl Yb, ×8, 12.81, +26.7
Yb Tl Tl Tl Yb Tl Tl Yb Tl Yb Yb Yb Yb Yb Yb Yb, ×8, 12.81, +26.9
Tl Tl Tl Yb Tl Tl Yb Yb Yb Yb Tl Yb Yb Yb Yb Yb, ×8, 12.80, +27.2
Tl Tl Yb Yb Yb Yb Tl Tl Yb Yb Tl Tl Yb Yb Yb Yb, ×8, 12.80, +28.6
Yb Tl Yb Tl Tl Yb Tl Tl Yb Yb Yb Yb Yb Yb Tl Yb, ×8, 12.82, +26.0
Tl Tl Tl Yb Tl Yb Yb Tl Yb Yb Yb Yb Yb Yb Tl Yb, ×8, 12.82, +26.0
Tl Tl Tl Yb Tl Tl Yb Yb Tl Yb Yb Yb Yb Yb Yb Yb, ×8, 12.81, +26.6
Yb Tl Yb Tl Yb Tl Tl Tl Yb Yb Yb Tl Yb Yb Yb Yb, ×8, 12.81, +27.2
Yb Yb Yb Tl Tl Tl Tl Tl Yb Yb Yb Yb Yb Yb Tl Yb, ×8, 12.81, +26.7
Yb Tl Yb Yb Tl Yb Tl Tl Yb Yb Tl Yb Yb Yb Yb Tl, ×8, 12.81, +27.7
Tl Yb Tl Yb Tl Tl Yb Tl Yb Yb Yb Yb Yb Yb Tl Yb, ×8, 12.82, +26.6
Yb Tl Tl Yb Yb Tl Tl Tl Yb Yb Yb Yb Yb Yb Yb Tl, ×8, 12.82, +27.0
Tl Tl Tl Tl Yb Yb Yb Yb Yb Yb Yb Tl Yb Tl Yb Yb, P-1, ×4, 12.82, +27.4
Yb Tl Tl Tl Tl Tl Yb Yb Yb Yb Tl Yb Yb Yb Yb Yb, ×8, 12.81, +26.5
Yb Tl Tl Tl Tl Tl Yb Yb Tl Yb Yb Yb Yb Yb Yb Yb, ×8, 12.82, +25.9
Tl Tl Yb Yb Tl Yb Tl Tl Yb Yb Yb Yb Yb Yb Tl Yb, ×8, 12.82, +25.8
Tl Tl Tl Tl Yb Yb Tl Yb Yb Yb Tl Yb Yb Yb Yb Yb, ×8, 12.81, +26.6
Yb Tl Yb Tl Tl Tl Yb Yb Yb Yb Yb Tl Yb Yb Yb Tl, ×8, 12.80, +28.7
Tl Tl Tl Tl Yb Yb Tl Yb Tl Yb Yb Yb Yb Yb Yb Yb, ×8, 12.81, +25.9
Tl Tl Yb Tl Tl Yb Yb Yb Yb Yb Yb Tl Yb Yb Tl Yb, ×8, 12.81, +28.4
Yb Tl Yb Yb Tl Yb Tl Tl Yb Yb Yb Yb Tl Yb Tl Yb, ×8, 12.80, +28.6
Yb Tl Tl Yb Tl Yb Yb Tl Yb Tl Yb Yb Yb Yb Yb Tl, P-1, ×4, 12.81, +28.7
Tl Tl Yb Yb Tl Tl Yb Tl Yb Yb Yb Yb Yb Yb Tl Yb, ×8, 12.82, +26.9
Yb Tl Tl Tl Tl Yb Tl Yb Tl Yb Yb Yb Yb Yb Yb Yb, ×8, 12.81, +26.2
Yb Tl Tl Tl Tl Yb Tl Yb Yb Yb Tl Yb Yb Yb Yb Yb, ×8, 12.81, +26.2
Tl Yb Tl Yb Yb Tl Yb Tl Yb Yb Yb Yb Tl Yb Tl Yb, ×8, 12.80, +28.5
Tl Yb Tl Yb Tl Yb Tl Tl Yb Yb Yb Yb Yb Yb Tl Yb, ×8, 12.82, +27.3
Tl Tl Yb Yb Yb Yb Tl Tl Yb Yb Yb Yb Tl Yb Tl Yb, ×8, 12.80, +28.5
Yb Tl Tl Tl Tl Tl Tl Yb Yb Yb Yb Yb Yb Yb Yb Yb, Pc, ×4, 12.83, +23.2
Tl Tl Yb Yb Yb Yb Tl Tl Yb Yb Tl Yb Yb Yb Yb Tl, ×8, 12.80, +28.6
Tl Yb Yb Tl Yb Tl Tl Tl Yb Yb Yb Yb Yb Yb Tl Yb, ×8, 12.81, +26.4
Tl Tl Yb Yb Yb Yb Tl Tl Yb Tl Yb Yb Yb Yb Tl Yb, Pc, ×4, 12.80, +28.7
Yb Yb Tl Tl Tl Tl Yb Yb Yb Yb Yb Tl Yb Yb Yb Tl, Pc, ×4, 12.81, +27.8
Tl Tl Tl Tl Yb Tl Yb Yb Tl Yb Yb Yb Yb Yb Yb Yb, ×8, 12.82, +25.6
Yb Tl Tl Yb Tl Tl Tl Yb Yb Yb Tl Yb Yb Yb Yb Yb, ×8, 12.81, +26.9
Yb Tl Yb Tl Tl Yb Tl Yb Yb Yb Yb Tl Yb Yb Yb Tl, Pc, ×4, 12.80, +27.9
Yb Tl Tl Tl Tl Yb Yb Yb Yb Yb Yb Tl Yb Tl Yb Yb, ×8, 12.81, +27.9
Yb Tl Tl Yb Tl Tl Tl Yb Tl Yb Yb Yb Yb Yb Yb Yb, ×8, 12.81, +27.3

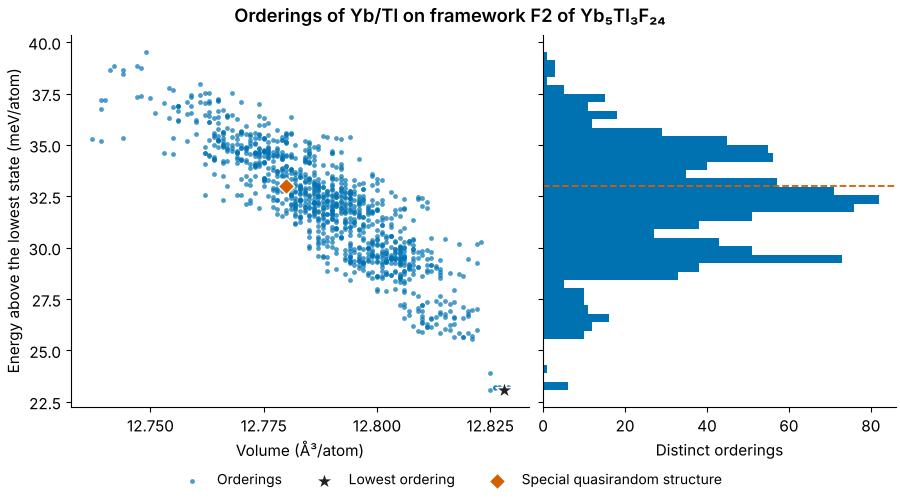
The 1,050 distinct orderings of Yb/Tl in the 64-atom cell of framework F2 lie from +23.1 to +39.5 meV/atom once relaxed. The special quasirandom structure lies at +33.0. The mean over all arrangements is +32.0.
